# Raman spectra of a single crystal: ZnCr2CuI2Br8, polymorph F2

The nominal charges in ZnCr2CuI2Br8 are Zn +2, Cr +3, Cu +2, I -1 and Br -1.

## Ordering F2-53 (P1)

It stands for 52% of the polymorph at 300 K. Its modes are its own, so what follows isn't averaged with other orderings.

The modes are from r²SCAN+rVV10 with a Hubbard U of 3.71 eV on Cr and 4.24 eV on Cu, and the response to a field from HSE06, in our DFT code. The log of the vibrations tells of the spins and the U.

A single crystal shows a mode's Raman tensor entry by entry. With the laser polarised along i and the analyser along j, a line's area goes as the square of the entry ij, summed over a degenerate mode's partners, times (ν₀ − ν)⁴ (n + 1)/ν, as in a powder. The tensors are those calculated for the Raman spectrum, in the Cartesian axes of the relaxed cell, and are printed in its log.

The largest area is that of the mode at 35 cm⁻¹ (A) in the geometry zz, where the squared entry is 8.7066 Å⁴/amu. With that as 100, at 532 nm and 300 K, the areas are:

| cm⁻¹ | Symmetry | xx | yy | zz | yz | xz | xy |
| --- | --- | --- | --- | --- | --- | --- | --- |
| 31.7 | A | 0.6 | 0.0 | 32.5 | 3.0 | 4.9 | 0.1 |
| 35.5 | A | 2.4 | 0.2 | 100.0 | 5.0 | 15.1 | 0.1 |
| 36.6 | A | 1.7 | 0.1 | 18.4 | 0.7 | 3.2 | 0.1 |
| 41.8 | A | 1.0 | 0.4 | 32.6 | 4.9 | 7.6 | 0.1 |
| 44.3 | A | 0.1 | 0.0 | 2.5 | 0.1 | 0.9 | 0.0 |
| 46.9 | A | 0.1 | 0.4 | 0.2 | 0.0 | 0.2 | 0.3 |
| 50.4 | A | 2.9 | 0.0 | 16.5 | 0.0 | 1.2 | 0.1 |
| 51.3 | A | 0.7 | 0.2 | 9.7 | 0.3 | 0.0 | 0.3 |
| 52.3 | A | 0.1 | 0.0 | 2.8 | 1.0 | 4.8 | 0.0 |
| 54.2 | A | 0.2 | 0.3 | 2.3 | 0.2 | 0.2 | 0.1 |
| 55.6 | A | 1.4 | 0.1 | 0.2 | 0.0 | 1.1 | 0.0 |
| 56.9 | A | 0.5 | 0.3 | 0.1 | 0.2 | 1.9 | 0.1 |
| 61.0 | A | 0.4 | 2.3 | 0.0 | 1.5 | 1.6 | 0.1 |
| 63.5 | A | 0.2 | 0.3 | 1.0 | 0.0 | 2.8 | 1.4 |
| 63.9 | A | 0.5 | 0.1 | 35.5 | 1.0 | 14.0 | 0.9 |
| 67.1 | A | 0.3 | 0.4 | 0.0 | 0.0 | 0.1 | 0.1 |
| 70.1 | A | 0.1 | 0.0 | 0.0 | 0.2 | 0.2 | 0.1 |
| 71.1 | A | 0.7 | 0.4 | 5.5 | 0.0 | 0.8 | 0.0 |
| 72.9 | A | 0.0 | 0.0 | 0.1 | 0.9 | 0.2 | 0.1 |
| 74.1 | A | 0.0 | 4.1 | 5.9 | 0.0 | 0.1 | 0.0 |
| 75.5 | A | 0.9 | 0.0 | 1.6 | 0.1 | 0.4 | 0.0 |
| 77.3 | A | 0.2 | 0.4 | 1.6 | 1.2 | 0.2 | 0.0 |
| 79.3 | A | 0.0 | 0.0 | 1.8 | 0.0 | 0.0 | 0.0 |
| 80.2 | A | 4.0 | 0.7 | 3.1 | 1.0 | 3.5 | 0.0 |
| 82.7 | A | 0.1 | 0.2 | 0.2 | 0.0 | 0.2 | 0.0 |
| 85.3 | A | 0.0 | 1.5 | 5.7 | 2.6 | 1.5 | 0.2 |
| 88.8 | A | 0.0 | 0.1 | 2.0 | 0.5 | 0.6 | 0.0 |
| 89.1 | A | 0.1 | 0.1 | 38.8 | 3.4 | 3.6 | 0.1 |
| 90.9 | A | 0.5 | 0.1 | 0.6 | 0.2 | 0.9 | 0.0 |
| 91.1 | A | 0.3 | 0.3 | 3.9 | 1.1 | 1.9 | 0.2 |
| 93.5 | A | 0.0 | 0.0 | 17.6 | 0.5 | 0.7 | 0.2 |
| 95.7 | A | 0.0 | 0.0 | 29.0 | 2.5 | 4.5 | 0.0 |
| 96.2 | A | 0.2 | 0.0 | 1.0 | 0.3 | 0.0 | 0.0 |
| 99.8 | A | 0.1 | 0.1 | 17.8 | 0.4 | 3.8 | 0.5 |
| 103.0 | A | 0.2 | 0.0 | 3.8 | 0.2 | 0.3 | 0.0 |
| 104.3 | A | 1.5 | 1.0 | 5.3 | 0.2 | 2.4 | 1.1 |
| 106.3 | A | 0.3 | 1.3 | 1.3 | 0.0 | 1.9 | 0.8 |
| 108.3 | A | 0.2 | 0.0 | 0.7 | 0.2 | 2.5 | 0.1 |
| 110.5 | A | 0.2 | 0.0 | 0.6 | 0.3 | 0.2 | 0.1 |
| 114.6 | A | 0.4 | 0.1 | 0.3 | 0.7 | 0.1 | 0.2 |
| 116.0 | A | 0.0 | 0.0 | 0.0 | 0.0 | 0.0 | 0.0 |
| 117.5 | A | 0.0 | 0.0 | 0.0 | 0.6 | 0.0 | 0.1 |
| 117.8 | A | 0.0 | 0.0 | 0.0 | 0.1 | 0.1 | 0.0 |
| 123.4 | A | 6.2 | 0.0 | 8.5 | 0.7 | 0.0 | 1.2 |
| 128.4 | A | 0.6 | 0.1 | 1.5 | 0.4 | 1.3 | 0.5 |
| 131.2 | A | 0.0 | 0.1 | 0.5 | 0.0 | 0.0 | 0.0 |
| 132.4 | A | 0.1 | 0.3 | 1.4 | 0.0 | 0.0 | 0.0 |
| 135.8 | A | 0.0 | 0.1 | 0.9 | 0.1 | 1.3 | 0.1 |
| 138.8 | A | 3.9 | 0.6 | 4.0 | 0.2 | 0.5 | 0.3 |
| 141.1 | A | 1.2 | 0.2 | 3.0 | 0.1 | 0.1 | 0.5 |
| 143.6 | A | 1.2 | 0.3 | 0.7 | 0.0 | 0.4 | 0.5 |
| 145.2 | A | 0.0 | 0.0 | 0.1 | 0.3 | 0.0 | 0.3 |
| 149.2 | A | 5.1 | 1.5 | 18.2 | 1.5 | 2.4 | 0.6 |
| 151.2 | A | 3.5 | 0.9 | 7.5 | 0.0 | 0.6 | 0.3 |
| 158.0 | A | 1.1 | 0.1 | 0.4 | 0.0 | 0.1 | 0.1 |
| 160.4 | A | 0.8 | 0.6 | 0.5 | 0.0 | 0.0 | 0.2 |
| 161.9 | A | 10.1 | 4.5 | 7.2 | 0.0 | 0.0 | 0.1 |
| 170.4 | A | 0.2 | 0.2 | 0.5 | 0.0 | 0.2 | 0.0 |
| 171.8 | A | 0.0 | 0.0 | 1.9 | 0.1 | 0.1 | 0.0 |
| 173.4 | A | 0.4 | 0.4 | 8.9 | 0.4 | 0.2 | 0.1 |
| 174.4 | A | 0.0 | 0.0 | 12.1 | 0.6 | 2.5 | 0.0 |
| 180.7 | A | 1.0 | 0.2 | 0.0 | 0.0 | 0.4 | 0.0 |
| 184.3 | A | 0.4 | 1.2 | 0.0 | 0.0 | 0.4 | 0.2 |
| 210.5 | A | 0.2 | 0.2 | 0.3 | 0.0 | 0.1 | 0.2 |
| 215.6 | A | 0.0 | 0.0 | 0.1 | 0.0 | 0.0 | 0.0 |
| 221.4 | A | 0.0 | 0.0 | 0.9 | 0.0 | 0.0 | 0.1 |
| 225.4 | A | 0.0 | 0.5 | 0.1 | 0.0 | 0.0 | 0.1 |
| 229.0 | A | 0.0 | 0.1 | 0.0 | 0.1 | 0.0 | 0.0 |
| 229.3 | A | 0.2 | 0.1 | 1.5 | 0.0 | 0.0 | 0.2 |
| 236.4 | A | 0.1 | 0.0 | 0.2 | 0.0 | 0.0 | 0.0 |
| 240.3 | A | 0.1 | 0.0 | 2.1 | 0.0 | 0.1 | 0.1 |
| 242.1 | A | 0.2 | 0.0 | 0.1 | 0.0 | 0.0 | 0.0 |
| 247.3 | A | 0.6 | 0.9 | 4.5 | 0.0 | 0.0 | 0.2 |
| 250.8 | A | 0.0 | 0.0 | 0.1 | 0.0 | 0.0 | 0.0 |
| 259.7 | A | 0.0 | 0.0 | 0.4 | 0.0 | 0.1 | 0.0 |
| 262.0 | A | 0.2 | 0.0 | 0.1 | 0.1 | 0.0 | 0.0 |
| 264.5 | A | 0.0 | 0.0 | 0.0 | 0.0 | 0.0 | 0.0 |
| 271.2 | A | 0.0 | 0.0 | 0.1 | 0.0 | 0.0 | 0.0 |
| 272.0 | A | 0.0 | 0.0 | 0.0 | 0.0 | 0.1 | 0.0 |
| 275.9 | A | 0.0 | 0.0 | 0.0 | 0.0 | 0.0 | 0.0 |
| 282.7 | A | 0.0 | 0.0 | 0.1 | 0.0 | 0.0 | 0.0 |

The polar modes' values are for transverse waves, and a geometry that makes a longitudinal or an oblique wave would shift them.

The Raman tensors are static ones, which hold for a laser well below the crystal's electronic transitions. On its k-mesh, r²SCAN+rVV10+U gives a gap of 0.75 eV and a smallest direct gap of 0.76 eV. The HSE06 run for the field gives a gap of 1.67 eV on its own mesh. The laser's 2.33 eV is above every gap calculated here, so the crystal is likely to absorb the light and scatter it resonantly.

These gaps are only a guide to where absorption starts, since semilocal functionals tend to make gaps too small, a k-mesh can miss the band edges, and excitons are left out. The modes' frequencies and symmetries don't depend on the laser, but the strengths are those of scattering far from resonance, and a spectrum measured with this laser may have different ones.

A band gap doesn't give the energies of any transitions within the d shell of Cr and the d shell of Cu, which can lie below it. One near the laser's energy could change the lines' strengths.

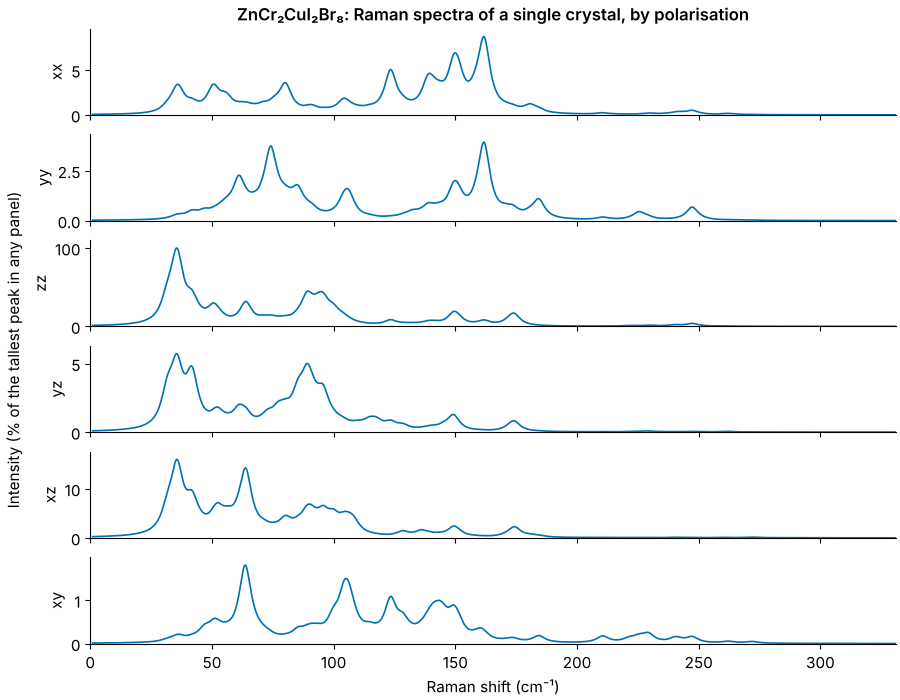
The Raman spectra of a single crystal of ordering F2-53 (P1) at 532 nm and 300 K, with resonance left out. Each panel's two letters are the Cartesian axes along which the incoming and the scattered light are polarised, and each has its own scale. Lines are drawn 6 cm⁻¹ wide.
